# Inelastic neutron scattering: LiAgH2O2, polymorph S2

The nominal charges in LiAgH2O2 are Li +1, Ag +1, H +1 and O -2.

The phonons here are calculated in the learned interatomic potential that was used for the structure search.

A neutron that creates a phonon loses that phonon's energy, so the scattering at each momentum transfer Q maps the spectrum. For one mode of angular frequency ω and eigenvector e, the strength is |Σ b·exp(−Q·U·Q/2)·(Q·e)/√m|²·(n + 1)·ħ/(2ω). Σ runs over the primitive cell's N atoms, b is the natural element's coherent scattering length in pymatgen's table, U the atom's mean square displacement, m its mass and n the mode's occupation. The dynamical matrix is taken at Q with the atoms' positions in its phases, so e already holds the phase factor through which the atoms interfere. S(Q, E) is the sum of the strengths in an energy bin, averaged over the directions of Q, and divided by N and by the bin's width. Modes under 0.1 THz are left out.

## Polymorph S2

The phonons are the learned potential's, from a supercell of 528 atoms. In each of 40 shells of Q, 0.25 1/Å thick, 100 vectors were drawn at random. The table gives S(Q, E) in thousandths of fm² per meV and atom, averaged over ranges of Q in 1/Å. Empty rows are skipped. Below the optical modes the scattering comes from few of the vectors, and is the least sure. Warming fills the low modes, but its thermal factor also weakens every one-phonon line, so the warm spectrum can lie under the cold one at high energies.

| Energy (meV) | 20 K, Q 0 to 2 | 20 K, Q 2 to 4 | 20 K, Q 4 to 6 | 20 K, Q 6 to 8 | 20 K, Q 8 to 10 | 300 K, Q 2 to 10 |
| --- | --- | --- | --- | --- | --- | --- |
| 0.0 to 2.6 | 0.3 | 21.6 | 14.6 | 30.7 | 47.7 | 180.2 |
| 2.6 to 5.2 | 0.2 | 11.9 | 28.5 | 53.3 | 78.2 | 153.9 |
| 5.2 to 7.7 | 1.7 | 22.5 | 63.0 | 118.5 | 161.1 | 211.9 |
| 7.7 to 10.3 | 2.7 | 24.8 | 56.4 | 103.8 | 154.8 | 153.2 |
| 10.3 to 12.9 | 1.9 | 26.0 | 62.1 | 112.1 | 158.4 | 142.1 |
| 12.9 to 15.5 | 1.1 | 16.5 | 42.0 | 62.1 | 86.5 | 69.1 |
| 15.5 to 18.1 | 0.2 | 13.9 | 35.9 | 41.3 | 68.2 | 47.7 |
| 18.1 to 20.7 | 0.4 | 18.4 | 52.5 | 61.3 | 94.0 | 60.5 |
| 20.7 to 23.2 | 0.5 | 22.9 | 56.9 | 66.0 | 92.3 | 60.7 |
| 23.2 to 25.8 | 0.7 | 15.5 | 42.0 | 51.0 | 72.9 | 43.1 |
| 25.8 to 28.4 | 0.6 | 14.7 | 33.0 | 44.6 | 61.4 | 34.0 |
| 28.4 to 31.0 | 0.8 | 15.5 | 39.3 | 43.8 | 68.2 | 35.3 |
| 31.0 to 33.6 | 1.2 | 16.7 | 41.7 | 47.9 | 67.9 | 36.4 |
| 33.6 to 36.2 | 0.9 | 10.7 | 27.4 | 26.1 | 38.8 | 21.3 |
| 36.2 to 38.7 | 1.2 | 15.4 | 35.7 | 43.1 | 60.6 | 30.4 |
| 38.7 to 41.3 | 0.5 | 7.0 | 22.1 | 23.2 | 36.3 | 16.6 |
| 41.3 to 43.9 | 0.1 | 1.6 | 3.5 | 5.5 | 8.3 | 3.5 |
| 43.9 to 46.5 | 0.4 | 6.4 | 16.6 | 24.0 | 33.3 | 14.8 |
| 46.5 to 49.1 | 0.2 | 3.6 | 8.4 | 12.6 | 18.7 | 7.8 |
| 49.1 to 51.7 | 0.4 | 4.8 | 13.7 | 18.6 | 23.8 | 10.8 |
| 51.7 to 54.2 | 0.6 | 8.0 | 21.8 | 35.2 | 45.8 | 19.2 |
| 54.2 to 56.8 | 0.6 | 6.7 | 16.6 | 25.1 | 27.9 | 13.2 |
| 56.8 to 59.4 | 0.3 | 3.2 | 10.0 | 13.7 | 18.0 | 7.6 |
| 59.4 to 62.0 | 0.6 | 6.6 | 19.7 | 30.4 | 42.3 | 16.7 |
| 62.0 to 64.6 | 0.7 | 7.0 | 17.4 | 26.8 | 35.4 | 14.4 |
| 64.6 to 67.1 | 0.5 | 6.7 | 13.0 | 22.4 | 22.9 | 10.7 |
| 67.1 to 69.7 | 0.2 | 2.6 | 6.3 | 7.5 | 9.2 | 4.2 |
| 69.7 to 72.3 | 0.1 | 0.6 | 1.4 | 2.2 | 3.0 | 1.2 |
| 74.9 to 77.5 | 0.4 | 2.4 | 5.1 | 6.9 | 3.9 | 2.6 |
| 77.5 to 80.1 | 1.5 | 7.5 | 14.0 | 16.2 | 13.1 | 7.2 |
| 80.1 to 82.6 | 4.8 | 25.2 | 42.6 | 47.5 | 44.3 | 22.9 |
| 82.6 to 85.2 | 2.4 | 13.5 | 21.1 | 25.4 | 20.3 | 11.7 |
| 108.5 to 111.1 | 1.9 | 22.2 | 40.4 | 48.0 | 40.3 | 23.7 |
| 111.1 to 113.6 | 1.9 | 17.1 | 30.9 | 41.8 | 37.5 | 20.3 |
| 113.6 to 116.2 | 3.9 | 21.1 | 41.7 | 49.9 | 50.2 | 25.8 |
| 116.2 to 118.8 | 5.2 | 22.4 | 45.3 | 57.5 | 54.4 | 28.5 |
| 126.5 to 129.1 | 2.9 | 16.8 | 35.5 | 40.4 | 40.9 | 23.1 |
| 129.1 to 131.7 | 0.4 | 1.8 | 4.0 | 4.9 | 5.4 | 2.7 |
| 131.7 to 134.3 | 6.0 | 17.7 | 34.0 | 44.3 | 45.8 | 23.7 |
| 436.5 to 439.0 | 1.8 | 9.5 | 21.3 | 36.1 | 37.6 | 16.3 |
| 439.0 to 441.6 | 0.1 | 0.3 | 0.6 | 0.5 | 0.6 | 0.3 |
| 462.3 to 464.9 | 1.8 | 8.9 | 19.0 | 32.9 | 30.7 | 12.4 |

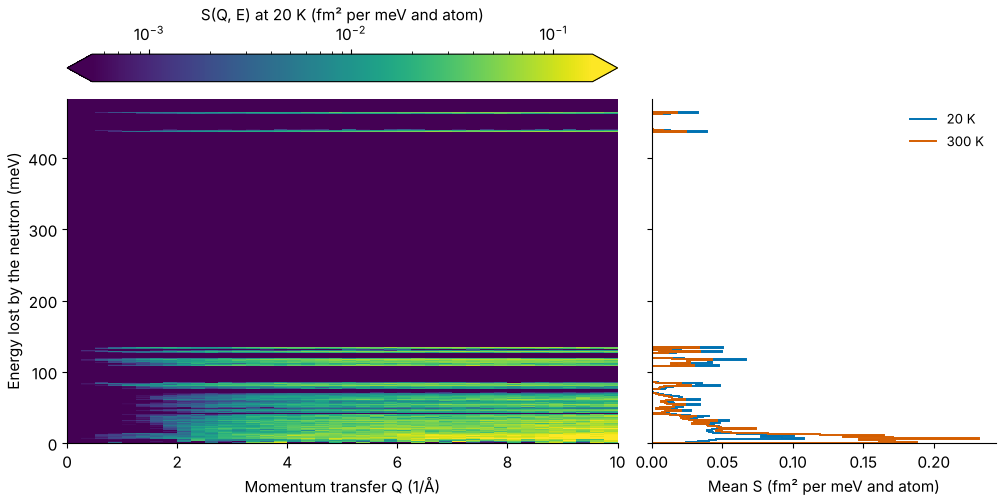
The coherent one-phonon scattering by a powder of S2 at 20 K (left, on a logarithmic scale), and its mean over Q from 2 to 10 1/Å at two temperatures (right). The speckle comes from sampling 100 vectors in each shell of Q.

These are the peaks of the mean spectrum at 20 K. A peak is a bin, 1.29 meV wide, that stands over three combined standard errors above the dip between it and any higher one. The search starts after the first bin that lies wholly above 0.1 THz, and at most the ten highest are listed.

| Energy (meV) | THz | S (fm² per meV and atom) | Standard error of S over ten batches of directions |
| --- | --- | --- | --- |
| 7.1 | 1.72 | 0.1082 | ±0.0034 |
| 11.0 | 2.65 | 0.1009 | ±0.0038 |
| 20.0 | 4.84 | 0.0704 | ±0.0038 |
| 29.1 | 7.03 | 0.0481 | ±0.0017 |
| 31.6 | 7.65 | 0.0548 | ±0.0016 |
| 80.7 | 19.51 | 0.0485 | ±0.0013 |
| 109.1 | 26.38 | 0.0474 | ±0.0012 |
| 116.9 | 28.26 | 0.0671 | ±0.0019 |
| 128.5 | 31.07 | 0.0499 | ±0.0021 |
| 133.6 | 32.32 | 0.0503 | ±0.0016 |

## Limits

As a test, six supercells were drawn from the harmonic phonons' own distribution of displacements, with zero-point motion. This is the rms force that the harmonic constants miss in them, as a share of the whole, at the first of 100, 300 and 600 K where it passes 40%. A large share need not shift an element's mean frequency much.

| T (K) | All atoms of S2 | H | Li | O | Ag |
| --- | --- | --- | --- | --- | --- |
| 100 | 48% | 49% | 30% | 48% | 21% |

The bars cover the sampling alone. Incoherent scattering, absorption, scattering by several phonons and the modes' widths are left out, as is which Q and E an instrument can reach. In S2 48% of the rms force at 100 K isn't harmonic, so its values at that temperature and above are rough. No separate long-range electric term is added to the phonons, so the splitting of longitudinal from transverse optical modes is missing at Γ and rough near it. Ordinary hydrogen scatters mostly incoherently, so a measured spectrum would follow its own motion instead.
